# Adsorption of small molecules: Cs6SrCaEuHg2PbCl18, polymorph F1

The nominal charges in Cs6SrCaEuHg2PbCl18 are Cs +1, Sr +2, Ca +2, Eu +2, Hg +2, Pb +2 and Cl -1.

## Set-up

The slabs are cut from F1-1, the ordering of polymorph F1 that stands for the most weight at 300 K, 63%. Its indices are those of the surface energies.

The adsorption energy is E = E_both − E_slab − E_molecule, which is negative where the molecule binds. It bears on how the crystal takes to air, and on its use as a sensor or a catalyst.

The face is (001), on its best cut. It is the upper side of the (001) slab, whose other side differs and isn't searched. It is in a slab of 60 atoms whose surface cell is 7.59 by 7.59 Å at 90.0°, with one molecule in it. The sites are searched in PET-MAD, an open machine-learned potential trained on r²SCAN, with the D3 dispersion correction added. In each try the molecule is turned at random, lowered at a random place until it touches, and relaxed together with 10 of the slab's atoms. Those over 4 Å under the top are held. So are the magnetic atoms and their nearest neighbours, out to 1.15 times each one's shortest distance, where PET-OMat had relaxed them, since PET-MAD has no spin. Any binding to them is therefore unsure, in either direction. Water is also started split, as OH and H. A molecule counts as split if its own bonds have changed. After each try the molecule is taken away and the face relaxed again. If that lies over 0.05 eV under the clean face, the molecule has also set off a change of the face, and E_slab is the changed face's energy. A try doesn't count if it gains over 6 eV, if it only swaps an H with the slab, or if the molecule or a piece of it ends over 4.5 Å from the slab.

## The search

PET-MAD returned −237.0837 eV for the clean slab, and the following for the molecules alone.

| Molecule | Energy (eV) | Bonds (Å) |
| --- | --- | --- |
| H₂O | −15.3019 | O–H 0.96, O–H 0.96 |
| CO₂ | −24.7570 | C–O 1.16, C–O 1.16 |
| CO | −16.0395 | O–C 1.13 |
| NH₃ | −20.7768 | N–H 1.01, N–H 1.01, N–H 1.01 |

### H₂O

The contacts are the shortest distance from each of the molecule's elements to the slab, and name the molecule's atom first. The height is its mean above the face's outermost atom.

| Started | Ended | Energy (eV) | E_slab (eV) | Adsorption energy (eV) | Its bonds (Å) | Closest contacts (Å) | Height (Å) | Face's largest move (Å) | Counts |
| --- | --- | --- | --- | --- | --- | --- | --- | --- | --- |
| whole | whole | −252.9255 | −237.0837 | −0.540 | O–H 0.97, O–H 0.97 | H–Cl 2.26, O–Cs 3.14 | 1.34 | 0.40 | yes |
| whole | whole | −252.8936 | −237.0837 | −0.508 | O–H 0.96, O–H 0.98 | H–Cl 2.12, O–Cl 3.08 | 1.99 | 0.42 | yes |
| split | whole | −252.8920 | −237.0837 | −0.506 | O–H 0.96, O–H 0.98 | H–Cl 2.11, O–Cl 3.07 | 1.92 | 0.38 | yes |
| whole | whole | −252.8905 | −237.0837 | −0.505 | O–H 0.96, O–H 0.98 | H–Cl 2.10, O–Cl 3.07 | 1.90 | 0.46 | yes |
| whole | whole | −252.8900 | −237.0837 | −0.504 | O–H 0.96, O–H 0.98 | H–Cl 2.10, O–Cl 3.06 | 1.97 | 0.52 | yes |
| whole | whole | −252.8871 | −237.0837 | −0.501 | O–H 0.96, O–H 0.98 | H–Cl 2.11, O–Cl 3.07 | 2.01 | 0.54 | yes |
| whole | whole | −252.8839 | −237.0837 | −0.498 | O–H 0.96, O–H 0.98 | H–Cl 2.10, O–Cl 3.07 | 2.00 | 0.29 | yes |
| whole | whole | −252.8830 | −237.0837 | −0.497 | O–H 0.96, O–H 0.98 | H–Cl 2.10, O–Cl 3.05 | 1.95 | 0.43 | yes |
| split | whole | −252.8777 | −237.0837 | −0.492 | O–H 0.96, O–H 0.98 | H–Cl 2.11, O–Cl 3.07 | 2.00 | 0.57 | yes |
| split | whole | −252.8405 | −237.0837 | −0.455 | O–H 0.97, O–H 0.97 | H–Cl 2.23, O–Cs 3.11 | 1.57 | 0.25 | yes, though still falling |
| split | whole | −252.8302 | −237.0837 | −0.445 | O–H 0.96, O–H 0.98 | H–Cl 2.14, O–Cs 3.03 | 2.35 | 0.39 | yes |
| whole | whole | −252.8279 | −237.0837 | −0.442 | O–H 0.96, O–H 0.98 | H–Cl 2.16, O–Cs 3.05 | 2.33 | 0.27 | yes |
| whole | whole | −252.8254 | −237.0837 | −0.440 | O–H 0.96, O–H 0.98 | H–Cl 2.15, O–Cs 3.04 | 2.36 | 0.15 | yes |
| whole | whole | −252.8223 | −237.0837 | −0.437 | O–H 0.96, O–H 0.98 | H–Cl 2.14, O–Cs 3.04 | 2.37 | 0.29 | yes |
| whole | whole | −252.8218 | −237.0837 | −0.436 | O–H 0.96, O–H 0.98 | H–Cl 2.15, O–Cs 3.02 | 2.33 | 0.38 | yes |
| split | whole | −252.8189 | −237.0837 | −0.433 | O–H 0.96, O–H 0.98 | H–Cl 2.14, O–Cs 3.04 | 2.23 | 0.47 | yes, though still falling |
| split | whole | −252.8187 | −237.0837 | −0.433 | O–H 0.96, O–H 0.98 | H–Cl 2.15, O–Cs 3.00 | 2.30 | 0.45 | yes |
| split | whole | −252.8158 | −237.0837 | −0.430 | O–H 0.96, O–H 0.98 | H–Cl 2.16, O–Cs 3.02 | 2.29 | 0.46 | yes |
| whole | whole | −252.5767 | −237.0837 | −0.191 | O–H 0.96, O–H 0.96 | O–Cs 3.18, H–Cs 3.79 | 3.57 | 0.21 | yes |
| whole | whole | −252.5758 | −237.0837 | −0.190 | O–H 0.96, O–H 0.96 | O–Cs 3.16, H–Cs 3.82 | 3.52 | 0.12 | yes |
| whole | whole | −252.5748 | −237.0837 | −0.189 | O–H 0.96, O–H 0.96 | O–Cs 3.14, H–Cs 3.68 | 3.41 | 0.32 | yes |
| split | whole | −252.0718 | −237.0837 | 0.314 | O–H 0.97, O–H 0.99 | H–Cl 2.13, O–Cl 3.05 | 1.99 | 1.17 | yes, though still falling |
| split | split | −248.0440 | −237.0837 | 4.342 | O–H 1.15 | H–Cs 2.43, O–Cs 2.98 | 1.84 | 0.69 | yes, though still falling |
| split | split | −247.8762 | −237.0837 | 4.509 | O–H 1.25 | H–Cs 2.70, O–Cs 2.82 | 2.26 | 0.59 | yes, though still falling |
| split | split | −247.1001 | −237.0837 | 5.286 | O–H 1.02 | H–Cl 1.90, O–Cs 2.56 | 2.17 | 0.42 | yes, though still falling |
| split | split | −246.8624 | −237.0837 | 5.523 | O–H 1.04 | H–Cs 3.00, O–Cl 3.05 | 2.13 | 0.35 | yes, though still falling |
| split | split | −246.6092 | −237.0837 | 5.776 | none | H–Cl 1.64, O–Cl 2.92 | 1.28 | 1.42 | yes, though still falling |
| split | split | −246.4204 | −237.0837 | 5.965 | O–H 0.96 | O–Cs 2.85, H–Cl 3.11 | 2.22 | 0.44 | yes, though still falling |

### CO₂

| Started | Ended | Energy (eV) | E_slab (eV) | Adsorption energy (eV) | Its bonds (Å) | Closest contacts (Å) | Height (Å) | Face's largest move (Å) | Counts |
| --- | --- | --- | --- | --- | --- | --- | --- | --- | --- |
| whole | whole | −262.2806 | −237.0837 | −0.440 | C–O 1.16, C–O 1.16 | O–Cs 3.15, C–Cl 3.55 | 2.47 | 0.53 | yes |
| whole | whole | −262.2797 | −237.0837 | −0.439 | C–O 1.16, C–O 1.16 | O–Cs 3.17, C–Cl 3.50 | 2.51 | 0.52 | yes |
| whole | whole | −262.2782 | −237.0837 | −0.437 | C–O 1.16, C–O 1.16 | O–Cs 3.17, C–Cl 3.46 | 2.48 | 0.32 | yes |
| whole | whole | −262.2764 | −237.0837 | −0.436 | C–O 1.16, C–O 1.16 | O–Cs 3.18, C–Cl 3.48 | 2.49 | 0.28 | yes |
| whole | whole | −262.2724 | −237.0837 | −0.432 | C–O 1.16, C–O 1.16 | O–Cs 3.18, C–Cl 3.52 | 2.54 | 0.45 | yes |
| whole | whole | −262.2687 | −237.0837 | −0.428 | C–O 1.16, C–O 1.16 | O–Cs 3.16, C–Cl 3.49 | 2.48 | 0.31 | yes |
| whole | whole | −262.2683 | −237.0837 | −0.428 | C–O 1.16, C–O 1.16 | O–Cs 3.19, C–Cl 3.55 | 2.52 | 0.31 | yes |
| whole | whole | −262.2682 | −237.0837 | −0.427 | C–O 1.16, C–O 1.16 | O–Cs 3.16, C–Cl 3.51 | 2.48 | 0.41 | yes |
| whole | whole | −262.2652 | −237.0837 | −0.424 | C–O 1.16, C–O 1.16 | O–Cs 3.20, C–Cl 3.45 | 2.58 | 0.38 | yes |
| whole | whole | −262.1268 | −237.0837 | −0.286 | C–O 1.16, C–O 1.16 | O–Cs 3.55, C–Cs 3.99 | 3.74 | 0.08 | yes |
| whole | whole | −262.1208 | −237.0837 | −0.280 | C–O 1.16, C–O 1.16 | O–Cs 3.34, C–Cs 4.12 | 3.72 | 0.12 | yes |
| whole | whole | −262.1135 | −237.0837 | −0.273 | C–O 1.16, C–O 1.16 | O–Cs 3.41, C–Cs 4.23 | 4.05 | 0.11 | yes |
| whole | whole | −262.1075 | −237.0837 | −0.267 | C–O 1.16, C–O 1.16 | C–Cs 3.94, O–Cs 4.01 | 3.83 | 0.16 | yes |
| whole | whole | −262.0924 | −237.0837 | −0.252 | C–O 1.16, C–O 1.16 | O–Cs 3.63, C–Cs 3.95 | 3.84 | 0.24 | yes |

### CO

| Started | Ended | Energy (eV) | E_slab (eV) | Adsorption energy (eV) | Its bonds (Å) | Closest contacts (Å) | Height (Å) | Face's largest move (Å) | Counts |
| --- | --- | --- | --- | --- | --- | --- | --- | --- | --- |
| whole | whole | −253.2599 | −237.0837 | −0.137 | O–C 1.13 | C–Cl 3.41, O–Cs 3.61 | 2.60 | 0.41 | yes |
| whole | whole | −253.2566 | −237.0837 | −0.133 | O–C 1.13 | C–Cl 3.36, O–Cs 3.70 | 2.64 | 0.16 | yes |
| whole | whole | −253.2550 | −237.0837 | −0.132 | O–C 1.13 | C–Cl 3.41, O–Cl 3.74 | 2.63 | 0.14 | yes |
| whole | whole | −253.2532 | −237.0837 | −0.130 | O–C 1.13 | C–Cl 3.40, O–Cl 3.77 | 2.72 | 0.39 | yes |
| whole | whole | −253.2529 | −237.0837 | −0.130 | O–C 1.13 | C–Cl 3.33, O–Cs 3.66 | 2.58 | 0.28 | yes |
| whole | whole | −253.2497 | −237.0837 | −0.126 | O–C 1.13 | C–Cl 3.35, O–Cl 3.69 | 2.67 | 0.27 | yes |
| whole | whole | −253.2489 | −237.0837 | −0.126 | O–C 1.13 | C–Cl 3.36, O–Cl 3.72 | 2.62 | 0.22 | yes |
| whole | whole | −253.2483 | −237.0837 | −0.125 | O–C 1.13 | C–Cs 3.52, O–Cs 3.63 | 2.62 | 0.38 | yes |
| whole | whole | −253.2466 | −237.0837 | −0.123 | O–C 1.13 | C–Cl 3.39, O–Cl 3.68 | 2.66 | 0.24 | yes |
| whole | whole | −253.1861 | −237.0837 | −0.063 | O–C 1.13 | C–Cl 3.31, O–Cl 3.68 | 3.18 | 0.19 | yes |
| whole | whole | −253.1729 | −237.0837 | −0.050 | O–C 1.13 | O–Cs 3.68, C–Cs 4.69 | 4.00 | 0.19 | yes |
| whole | whole | −253.1652 | −237.0837 | −0.042 | O–C 1.13 | C–Cs 3.91, O–Cs 4.19 | 3.90 | 0.06 | yes |
| whole | whole | −253.1571 | −237.0837 | −0.034 | O–C 1.13 | C–Cs 4.01, O–Cs 4.11 | 3.93 | 0.09 | yes |
| whole | whole | −253.1245 | −237.0837 | −0.001 | O–C 1.12 | C–Cs 3.79, O–Cs 4.03 | 3.55 | 0.12 | yes |

### NH₃

| Started | Ended | Energy (eV) | E_slab (eV) | Adsorption energy (eV) | Its bonds (Å) | Closest contacts (Å) | Height (Å) | Face's largest move (Å) | Counts |
| --- | --- | --- | --- | --- | --- | --- | --- | --- | --- |
| whole | whole | −258.2450 | −237.0837 | −0.385 | N–H 1.01, N–H 1.02, N–H 1.02 | H–Cl 2.54, N–Cs 3.14 | 2.14 | 0.54 | yes |
| whole | whole | −258.2441 | −237.0837 | −0.384 | N–H 1.01, N–H 1.02, N–H 1.02 | H–Cl 2.57, N–Cs 3.16 | 2.17 | 0.43 | yes |
| whole | whole | −258.2438 | −237.0837 | −0.383 | N–H 1.01, N–H 1.02, N–H 1.02 | H–Cl 2.56, N–Cs 3.17 | 2.14 | 0.34 | yes |
| whole | whole | −258.2430 | −237.0837 | −0.383 | N–H 1.01, N–H 1.02, N–H 1.02 | H–Cl 2.55, N–Cs 3.17 | 2.19 | 0.22 | yes |
| whole | whole | −258.2430 | −237.0837 | −0.383 | N–H 1.01, N–H 1.02, N–H 1.02 | H–Cl 2.50, N–Cs 3.14 | 2.13 | 0.55 | yes |
| whole | whole | −258.2430 | −237.0837 | −0.383 | N–H 1.01, N–H 1.02, N–H 1.02 | H–Cl 2.50, N–Cs 3.18 | 2.06 | 0.26 | yes |
| whole | whole | −258.2412 | −237.0837 | −0.381 | N–H 1.01, N–H 1.02, N–H 1.02 | H–Cl 2.59, N–Cs 3.16 | 2.16 | 0.35 | yes |
| whole | whole | −258.2353 | −237.0837 | −0.375 | N–H 1.01, N–H 1.02, N–H 1.02 | H–Cl 2.61, N–Cs 3.17 | 2.19 | 0.29 | yes |
| whole | whole | −258.2279 | −237.0837 | −0.367 | N–H 1.01, N–H 1.02, N–H 1.02 | H–Cl 2.58, N–Cs 3.16 | 2.15 | 0.37 | yes |
| whole | whole | −258.1493 | −237.0837 | −0.289 | N–H 1.01, N–H 1.01, N–H 1.02 | H–Cl 2.52, N–Cs 3.19 | 2.73 | 0.45 | yes |
| whole | whole | −258.1415 | −237.0837 | −0.281 | N–H 1.01, N–H 1.01, N–H 1.02 | H–Cl 2.55, N–Cs 3.20 | 2.76 | 0.49 | yes |
| whole | whole | −258.0844 | −237.0837 | −0.224 | N–H 1.01, N–H 1.01, N–H 1.02 | H–Cl 2.39, N–Cl 3.35 | 2.58 | 0.39 | yes |
| whole | whole | −258.0778 | −237.0837 | −0.217 | N–H 1.01, N–H 1.01, N–H 1.01 | N–Cs 3.33, H–Cs 3.74 | 3.56 | 0.16 | yes |
| whole | whole | −258.0773 | −237.0837 | −0.217 | N–H 1.01, N–H 1.01, N–H 1.01 | N–Cs 3.39, H–Cs 3.88 | 3.68 | 0.15 | yes |

For the most strongly bound try, H₂O, E = −252.9255 − (−237.0837) − (−15.3019) = −0.540 eV. The whole search took 5 minutes on a machine with 60 CPU cores.

## Result

| Molecule | PET-MAD (eV) | Closest contacts (Å) |
| --- | --- | --- |
| H₂O | −0.54 | H–Cl 2.26, O–Cs 3.14 |
| CO₂ | −0.44 | O–Cs 3.15, C–Cl 3.55 |
| NH₃ | −0.38 | H–Cl 2.54, N–Cs 3.14 |
| CO | −0.14 | C–Cl 3.41, O–Cs 3.61 |
| H₂O, split | 4.34 or lower | H–Cs 2.43, O–Cs 2.98 |

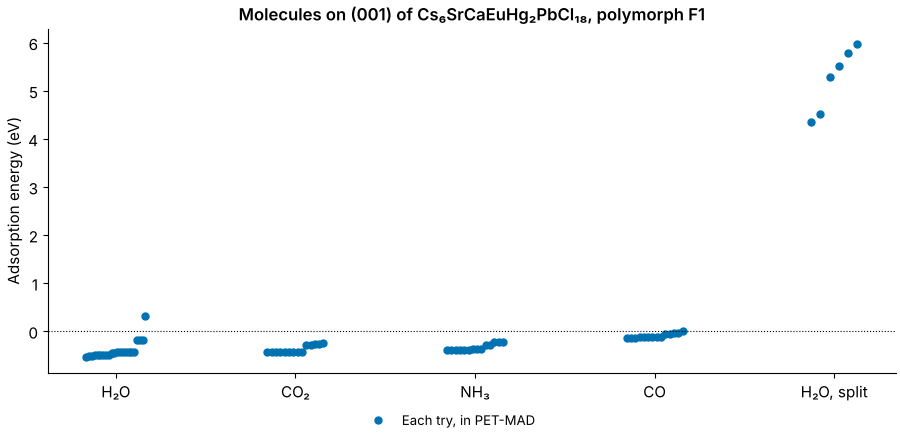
The adsorption energy at the end of each try that counts. Below zero the molecule is bound.

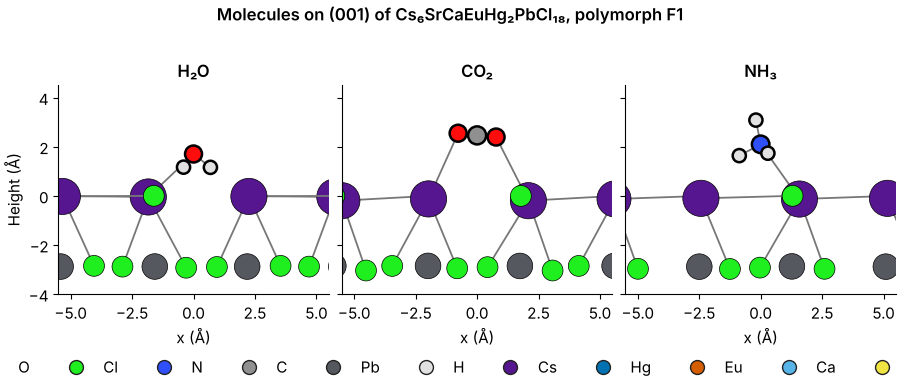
The geometries of the most strongly bound molecules in PET-MAD, seen along y, with a slice of the slab 7.2 Å deep. The molecule's atoms have heavy outlines and are drawn in front, and heights are from the face's outermost atom, which can lie outside the slice.

## Limits

These are static energies at 0 K for one molecule in each cell, with no zero-point energy or entropy. No barrier to splitting was calculated, and a search from random starts can miss the lowest site. Molecules with a spin, such as O₂, were left out, as PET-MAD has none. CO₂ was only started straight, and its lowest try stayed nearly so. Bent and bonded to the face, it might bind far more strongly. The lowest try of H₂O, split hadn't finished relaxing, so its energy is an upper bound in PET-MAD. Spin–orbit coupling is left out, though it is strong in Hg and Pb. No try has a value in DFT, so these have no error bar.

## Warnings and later runs

These are from the report's output for this calculation, and apply here too.

PET-MAD usually overbinds CO₂. On other faces, DFT bound it more weakly in 95% of 257 checks, by a median of 0.15 eV, or 28%.
